# Adsorption of small molecules: TlPPo3, polymorph S2

The nominal charges in TlPPo3 are Tl +1, P +5 and Po -2.

## Set-up

The slabs are cut from polymorph S2, as DFT relaxed it. Its indices are those of the surface energies.

The adsorption energy is E = E_both − E_slab − E_molecule, which is negative where the molecule binds. It bears on how the crystal takes to air, and on its use as a sensor or a catalyst.

The face is (001), on its best cut. It is the upper side of the (001) slab, whose other side differs and isn't searched. It is in a slab of 80 atoms whose surface cell is 12.95 by 13.61 Å at 103.6°, with one molecule in it. The sites are searched in PET-MAD, an open machine-learned potential trained on r²SCAN, with the D3 dispersion correction added. In each try the molecule is turned at random, lowered at a random place until it touches, and relaxed together with 28 of the slab's atoms. Those over 4 Å under the top are held. Water is also started split, as OH and H. A molecule counts as split if its own bonds have changed. After each try the molecule is taken away and the face relaxed again. If that lies over 0.05 eV under the clean face, the molecule has also set off a change of the face, and E_slab is the changed face's energy. A try doesn't count if it gains over 6 eV, if it only swaps an H with the slab, or if the molecule or a piece of it ends over 4.5 Å from the slab.

## The search

PET-MAD returned −302.8090 eV for the clean slab, and the following for the molecules alone.

| Molecule | Energy (eV) | Bonds (Å) |
| --- | --- | --- |
| H₂O | −15.3019 | O–H 0.96, O–H 0.96 |
| CO₂ | −24.7570 | C–O 1.16, C–O 1.16 |
| CO | −16.0395 | O–C 1.13 |
| NH₃ | −20.7768 | N–H 1.01, N–H 1.01, N–H 1.01 |

### H₂O

The contacts are the shortest distance from each of the molecule's elements to the slab, and name the molecule's atom first. The height is its mean above the face's outermost atom.

| Started | Ended | Energy (eV) | E_slab (eV) | Adsorption energy (eV) | Its bonds (Å) | Closest contacts (Å) | Height (Å) | Face's largest move (Å) | Counts |
| --- | --- | --- | --- | --- | --- | --- | --- | --- | --- |
| whole | whole | −318.4218 | −302.8090 | −0.311 | O–H 0.96, O–H 0.96 | H–Po 2.99, O–Po 3.56 | 2.56 | 0.08 | yes |
| whole | whole | −318.4053 | −302.8090 | −0.294 | O–H 0.96, O–H 0.96 | H–Po 3.02, O–Po 3.68 | 2.60 | 0.08 | yes |
| whole | whole | −318.4018 | −302.8090 | −0.291 | O–H 0.96, O–H 0.96 | H–Po 2.99, O–Po 3.62 | 2.52 | 0.10 | yes |
| whole | whole | −318.3971 | −302.8090 | −0.286 | O–H 0.96, O–H 0.97 | H–Po 3.03, O–Po 3.32 | 2.48 | 0.12 | yes |
| whole | whole | −318.3833 | −302.8090 | −0.272 | O–H 0.96, O–H 0.96 | H–Po 3.00, O–Po 3.67 | 2.48 | 0.08 | yes |
| whole | whole | −318.3831 | −302.8090 | −0.272 | O–H 0.96, O–H 0.96 | H–Po 2.95, O–Po 3.69 | 2.51 | 0.05 | yes |
| split | whole | −318.3798 | −302.8090 | −0.269 | O–H 0.96, O–H 0.96 | H–Po 2.97, O–Po 3.58 | 2.48 | 0.06 | yes |
| whole | whole | −318.3792 | −302.8090 | −0.268 | O–H 0.96, O–H 0.96 | H–Po 3.06, O–Po 3.43 | 2.75 | 0.08 | yes |
| whole | whole | −318.3724 | −302.8090 | −0.261 | O–H 0.96, O–H 0.97 | H–Po 2.91, O–Po 3.45 | 2.89 | 0.20 | yes |
| whole | whole | −318.3672 | −302.8090 | −0.256 | O–H 0.96, O–H 0.97 | H–Po 3.03, O–Po 3.07 | 2.72 | 0.14 | yes |
| whole | whole | −318.3349 | −302.8090 | −0.224 | O–H 0.96, O–H 0.96 | H–Po 3.05, O–Po 3.77 | 2.88 | 0.13 | yes |
| whole | whole | −318.3324 | −302.8090 | −0.221 | O–H 0.96, O–H 0.97 | H–Po 2.97, O–Po 3.20 | 2.65 | 0.13 | yes |
| whole | whole | −318.2961 | −302.8090 | −0.185 | O–H 0.96, O–H 0.97 | H–Po 2.79, O–Po 3.71 | 3.13 | 0.11 | yes |
| whole | whole | −318.2715 | −302.8090 | −0.161 | O–H 0.96, O–H 0.96 | H–Po 2.84, O–Po 3.81 | 3.27 | 0.13 | yes |
| whole | whole | −318.2669 | −302.8090 | −0.156 | O–H 0.96, O–H 0.96 | H–Po 2.84, O–Po 3.78 | 3.42 | 0.14 | yes |
| split | split | −316.6326 | −302.8090 | 1.478 | O–H 0.97 | H–Po 1.75, O–Po 2.11 | 1.65 | 0.57 | yes |
| split | split | −316.6141 | −302.8090 | 1.497 | O–H 0.97 | H–Po 1.75, O–Po 2.11 | 1.77 | 0.47 | yes |
| split | split | −316.5150 | −302.8090 | 1.596 | O–H 0.97 | H–Po 1.76, O–Po 2.34 | 1.34 | 0.95 | yes |
| split | split | −316.3770 | −302.8090 | 1.734 | O–H 0.97 | H–Po 1.75, O–Po 2.12 | 1.65 | 0.37 | yes |
| split | split | −316.3553 | −302.8090 | 1.756 | O–H 0.97 | H–Po 1.76, O–Po 2.32 | 1.21 | 0.60 | yes |
| split | split | −316.3535 | −302.8090 | 1.757 | O–H 0.97 | H–Po 1.75, O–Po 2.35 | 1.56 | 0.38 | yes |
| split | split | −316.3185 | −302.8090 | 1.792 | O–H 0.97 | H–Po 1.76, O–Po 2.11 | 1.69 | 0.51 | yes |
| split | split | −316.3155 | −302.8090 | 1.795 | O–H 0.97 | H–Po 1.77, O–Po 2.22 | 1.36 | 0.52 | yes |
| split | split | −316.2883 | −302.8090 | 1.823 | O–H 0.97 | H–Po 1.76, O–Po 2.29 | 1.20 | 0.62 | yes |
| split | split | −316.2733 | −302.8090 | 1.838 | O–H 0.97 | H–Po 1.76, O–Po 2.24 | 1.44 | 0.87 | yes |
| split | split | −316.2316 | −302.8090 | 1.879 | O–H 0.96 | H–Po 1.76, O–Po 2.11 | 1.86 | 0.33 | yes |
| split | split | −316.1903 | −302.8090 | 1.921 | O–H 0.97 | H–Po 1.76, O–Po 2.16 | 1.98 | 0.39 | yes |
| split | split | −316.1375 | −302.8090 | 1.973 | O–H 0.97 | H–Po 1.90, O–Po 2.11 | 0.62 | 1.07 | yes |

### CO₂

| Started | Ended | Energy (eV) | E_slab (eV) | Adsorption energy (eV) | Its bonds (Å) | Closest contacts (Å) | Height (Å) | Face's largest move (Å) | Counts |
| --- | --- | --- | --- | --- | --- | --- | --- | --- | --- |
| whole | whole | −327.8675 | −302.8090 | −0.301 | C–O 1.16, C–O 1.16 | C–Po 3.78, O–Po 3.84 | 3.37 | 0.16 | yes |
| whole | whole | −327.8655 | −302.8090 | −0.300 | C–O 1.16, C–O 1.16 | O–Po 3.66, C–Po 3.82 | 3.24 | 0.06 | yes |
| whole | whole | −327.8651 | −302.8090 | −0.299 | C–O 1.16, C–O 1.16 | O–Po 3.79, C–Po 3.82 | 3.25 | 0.07 | yes |
| whole | whole | −327.8626 | −302.8090 | −0.297 | C–O 1.16, C–O 1.16 | C–Po 3.75, O–Po 3.90 | 3.05 | 0.08 | yes |
| whole | whole | −327.8566 | −302.8090 | −0.291 | C–O 1.16, C–O 1.16 | C–Po 3.63, O–Po 3.80 | 3.26 | 0.14 | yes |
| whole | whole | −327.8535 | −302.8090 | −0.287 | C–O 1.16, C–O 1.16 | O–Po 3.54, C–Po 4.00 | 3.14 | 0.05 | yes |
| whole | whole | −327.8526 | −302.8090 | −0.287 | C–O 1.16, C–O 1.16 | O–Po 3.77, C–Po 3.79 | 3.04 | 0.06 | yes |
| whole | whole | −327.8518 | −302.8090 | −0.286 | C–O 1.16, C–O 1.16 | O–Po 3.56, C–Po 3.80 | 3.28 | 0.06 | yes |
| whole | whole | −327.8517 | −302.8090 | −0.286 | C–O 1.16, C–O 1.16 | C–Po 3.79, O–Po 3.85 | 3.25 | 0.07 | yes |
| whole | whole | −327.8465 | −302.8090 | −0.281 | C–O 1.16, C–O 1.16 | C–Po 3.69, O–Po 3.74 | 3.21 | 0.09 | yes |
| whole | whole | −327.8424 | −302.8090 | −0.276 | C–O 1.16, C–O 1.16 | O–Po 3.52, C–Po 4.07 | 3.40 | 0.09 | yes |
| whole | whole | −327.8338 | −302.8090 | −0.268 | C–O 1.16, C–O 1.16 | C–Po 3.64, O–Po 3.79 | 3.22 | 0.18 | yes |
| whole | whole | −327.8210 | −302.8090 | −0.255 | C–O 1.16, C–O 1.16 | O–Po 3.70, C–Po 3.92 | 3.31 | 0.07 | yes |
| whole | whole | −327.8045 | −302.8090 | −0.239 | C–O 1.16, C–O 1.16 | C–Po 3.71, O–Po 3.84 | 3.65 | 0.09 | yes |

### CO

| Started | Ended | Energy (eV) | E_slab (eV) | Adsorption energy (eV) | Its bonds (Å) | Closest contacts (Å) | Height (Å) | Face's largest move (Å) | Counts |
| --- | --- | --- | --- | --- | --- | --- | --- | --- | --- |
| whole | whole | −318.9505 | −302.8090 | −0.102 | O–C 1.13 | C–Po 4.05, O–Po 4.11 | 3.49 | 0.07 | yes |
| whole | whole | −318.9444 | −302.8090 | −0.096 | O–C 1.13 | C–Po 3.51, O–Po 4.05 | 3.23 | 0.05 | yes |
| whole | whole | −318.9403 | −302.8090 | −0.092 | O–C 1.13 | C–Po 3.76, O–Po 4.04 | 3.13 | 0.04 | yes |
| whole | whole | −318.9387 | −302.8090 | −0.090 | O–C 1.13 | C–Po 3.96, O–Po 4.08 | 3.35 | 0.05 | yes |
| whole | whole | −318.9326 | −302.8090 | −0.084 | O–C 1.13 | C–Po 3.81, O–Po 4.08 | 3.38 | 0.09 | yes |
| whole | whole | −318.9293 | −302.8090 | −0.081 | O–C 1.13 | C–Po 3.83, O–Po 4.11 | 3.36 | 0.06 | yes |
| whole | whole | −318.9243 | −302.8090 | −0.076 | O–C 1.13 | C–Po 3.90, O–Po 4.23 | 3.77 | 0.12 | yes |
| whole | whole | −318.9239 | −302.8090 | −0.075 | O–C 1.13 | C–Po 3.85, O–Po 4.07 | 3.29 | 0.10 | yes |
| whole | whole | −318.9235 | −302.8090 | −0.075 | O–C 1.13 | C–Po 3.75, O–Po 3.94 | 3.45 | 0.12 | yes |
| whole | whole | −318.9222 | −302.8090 | −0.074 | O–C 1.13 | C–Po 3.84, O–Po 3.96 | 3.17 | 0.06 | yes |
| whole | whole | −318.9208 | −302.8090 | −0.072 | O–C 1.13 | C–Po 3.87, O–Po 4.21 | 3.30 | 0.09 | yes |
| whole | whole | −318.9117 | −302.8090 | −0.063 | O–C 1.13 | C–Po 3.71, O–Po 3.97 | 3.41 | 0.07 | yes |
| whole | whole | −318.9038 | −302.8090 | −0.055 | O–C 1.13 | C–Po 3.68, O–Po 3.98 | 3.34 | 0.14 | yes |
| whole | whole | −318.8843 | −302.8090 | −0.036 | O–C 1.13 | C–Po 3.76, O–Po 3.98 | 3.76 | 0.15 | yes |

### NH₃

| Started | Ended | Energy (eV) | E_slab (eV) | Adsorption energy (eV) | Its bonds (Å) | Closest contacts (Å) | Height (Å) | Face's largest move (Å) | Counts |
| --- | --- | --- | --- | --- | --- | --- | --- | --- | --- |
| whole | whole | −323.9371 | −302.8090 | −0.351 | N–H 1.01, N–H 1.01, N–H 1.01 | N–Po 2.90, H–Po 3.30 | 2.68 | 0.20 | yes |
| whole | whole | −323.9219 | −302.8090 | −0.336 | N–H 1.01, N–H 1.01, N–H 1.01 | N–Po 3.02, H–Po 3.28 | 2.83 | 0.19 | yes |
| whole | whole | −323.9180 | −302.8090 | −0.332 | N–H 1.01, N–H 1.01, N–H 1.01 | N–Po 2.94, H–Po 3.32 | 2.69 | 0.19 | yes |
| whole | whole | −323.9176 | −302.8090 | −0.332 | N–H 1.01, N–H 1.01, N–H 1.01 | N–Po 3.11, H–Po 3.26 | 2.87 | 0.15 | yes |
| whole | whole | −323.9059 | −302.8090 | −0.320 | N–H 1.01, N–H 1.01, N–H 1.01 | N–Po 2.95, H–Po 3.31 | 2.62 | 0.20 | yes |
| whole | whole | −323.8936 | −302.8090 | −0.308 | N–H 1.01, N–H 1.01, N–H 1.01 | N–Po 2.89, H–Po 3.27 | 2.71 | 0.23 | yes |
| whole | whole | −323.8927 | −302.8090 | −0.307 | N–H 1.01, N–H 1.01, N–H 1.01 | H–Po 3.21, N–Po 3.32 | 2.87 | 0.14 | yes |
| whole | whole | −323.7239 | −302.8090 | −0.138 | N–H 1.01, N–H 1.01, N–H 1.01 | H–Po 3.36, N–Po 4.07 | 2.99 | 0.09 | yes |
| whole | whole | −323.7233 | −302.8090 | −0.138 | N–H 1.01, N–H 1.01, N–H 1.01 | H–Po 3.41, N–Po 3.71 | 3.07 | 0.10 | yes |
| whole | whole | −323.7232 | −302.8090 | −0.137 | N–H 1.01, N–H 1.01, N–H 1.01 | H–Po 3.19, N–Po 4.05 | 3.09 | 0.11 | yes |
| whole | whole | −323.7176 | −302.8090 | −0.132 | N–H 1.01, N–H 1.01, N–H 1.01 | H–Po 3.28, N–Po 3.71 | 3.05 | 0.06 | yes |
| whole | whole | −323.7078 | −302.8090 | −0.122 | N–H 1.01, N–H 1.01, N–H 1.01 | H–Po 3.13, N–Po 3.91 | 3.38 | 0.20 | yes |
| whole | whole | −323.6832 | −302.8090 | −0.097 | N–H 1.01, N–H 1.01, N–H 1.01 | H–Po 2.98, N–Po 3.92 | 3.72 | 0.13 | yes |
| whole | whole | −323.6756 | −302.8090 | −0.090 | N–H 1.01, N–H 1.01, N–H 1.01 | H–Po 3.04, N–Po 3.92 | 3.38 | 0.17 | yes |

For the most strongly bound try, NH₃, E = −323.9371 − (−302.8090) − (−20.7768) = −0.351 eV. The whole search took 6 minutes on a machine with 60 CPU cores.

## The check in DFT

These lowest tries are run as they are in r²SCAN+rVV10, with a dipole correction, a 600 eV cutoff and a 3×3×1 mesh. Forces remain, since DFT relaxes nothing here and the held atoms never moved. For the clean slab VASP printed:

```
       N       E                     dE             d eps       ncg     rms          rms(c)
DAV:   1    -0.380438990331E+04   -0.38044E+04   -0.27270E+01  9690   0.183E+01    0.432E+00
DAV:   2    -0.383826172411E+04   -0.33872E+02   -0.95208E+01 11475   0.350E+01    0.165E+01
DAV:   3    -0.380062360729E+04    0.37638E+02   -0.10827E+02 11355   0.193E+01    0.293E+00
DAV:   4    -0.380256222997E+04   -0.19386E+01   -0.67692E+00 10770   0.506E+00    0.286E+00
DAV:   5    -0.380260662878E+04   -0.44399E-01   -0.67857E-01 10770   0.209E+00    0.278E+00
DAV:   6    -0.380260186043E+04    0.47683E-02   -0.88564E-02 10980   0.768E-01    0.260E+00
DAV:   7    -0.380259803356E+04    0.38269E-02   -0.87769E-02 10590   0.137E+00    0.670E-01
DAV:   8    -0.380258330285E+04    0.14731E-01   -0.13884E-01 11295   0.120E+00    0.765E-01
DAV:   9    -0.380258269580E+04    0.60706E-03   -0.28066E-02  9735   0.548E-01    0.574E-01
DAV:  10    -0.380258333524E+04   -0.63945E-03   -0.40233E-03  9450   0.177E-01    0.543E-01
DAV:  11    -0.380258343179E+04   -0.96549E-04   -0.36535E-04  6375   0.703E-02    0.509E-01
DAV:  12    -0.380258343702E+04   -0.52259E-05   -0.50831E-05  4305   0.296E-02
   1 F= -.38025834E+04 E0= -.38024754E+04  d E =-.216041E+00

  FREE ENERGIE OF THE ION-ELECTRON SYSTEM (eV)
  ---------------------------------------------------
  free  energy   TOTEN  =     -3802.58343702 eV

  energy  without entropy=    -3802.36739646  energy(sigma->0) =    -3802.47541674

 dipolmoment           0.000000      0.000000      0.660993 electrons x Angstroem
```

With NH₃:

```
       N       E                     dE             d eps       ncg     rms          rms(c)
DAV:   1    -0.382318243383E+04   -0.38232E+04   -0.18567E+01  8835   0.167E+01    0.368E+00
DAV:   2    -0.382718398179E+04   -0.40015E+01   -0.35406E+01 11610   0.175E+01    0.546E+00
DAV:   3    -0.382277816797E+04    0.44058E+01   -0.16268E+01 11265   0.923E+00    0.275E+00
DAV:   4    -0.382302408891E+04   -0.24592E+00   -0.21633E+00 10350   0.354E+00    0.228E+00
DAV:   5    -0.382304186664E+04   -0.17778E-01   -0.13582E+00 10725   0.283E+00    0.155E+00
DAV:   6    -0.382301563020E+04    0.26236E-01   -0.24714E-01 10095   0.132E+00    0.384E-01
DAV:   7    -0.382301949133E+04   -0.38611E-02   -0.69421E-02 10650   0.870E-01    0.516E-01
DAV:   8    -0.382302105470E+04   -0.15634E-02   -0.13487E-02  9960   0.283E-01    0.423E-01
DAV:   9    -0.382302070313E+04    0.35157E-03   -0.32039E-03  8355   0.209E-01    0.273E-01
DAV:  10    -0.382302085529E+04   -0.15215E-03   -0.33223E-03  8970   0.225E-01    0.179E-01
DAV:  11    -0.382302106055E+04   -0.20527E-03   -0.12436E-03  8295   0.121E-01    0.737E-02
DAV:  12    -0.382302098077E+04    0.79780E-04   -0.16480E-04  5490   0.977E-02
   1 F= -.38230210E+04 E0= -.38229123E+04  d E =-.217351E+00

  FREE ENERGIE OF THE ION-ELECTRON SYSTEM (eV)
  ---------------------------------------------------
  free  energy   TOTEN  =     -3823.02098077 eV

  energy  without entropy=    -3822.80362972  energy(sigma->0) =    -3822.91230525

 dipolmoment           0.000000      0.000000      0.280387 electrons x Angstroem

 POSITION                                       TOTAL-FORCE (eV/Angst)
 -----------------------------------------------------------------------------------
      1.99083      2.25519     23.60538        -0.072241      0.041395      0.075589
      3.15588      1.10094     23.58899         0.058701     -0.066642      0.058734
      3.47891      2.61212     23.03004         0.059672      0.047460      0.041482
      2.77321      1.88724     23.08074        -0.026528     -0.024236      0.021881
      6.11195      1.10591     13.38082        -0.014391      0.201869     -0.027107
      2.87549      1.10771     13.39034        -0.171900      0.178904      0.229261
      0.81362      7.79662     13.62480         0.028983      0.139438     -0.045102
      4.06317      7.67502     13.72884         0.004979     -0.015943     -0.099500
      4.49759      2.25201     14.28344        -0.010233     -0.048646      0.067366
      1.25088      2.17142     14.38088         0.003875     -0.033237      0.017697
      2.44878      8.77769     14.66664        -0.029295      0.168489     -0.036391
     -0.81457      8.77943     14.69169         0.115119     -0.111751     -0.054130
     12.58902      1.10591     13.38082         0.104159      0.328361     -0.108334
      9.35256      1.10771     13.39034        -0.046473      0.049341      0.217790
      7.29069      7.79662     13.62480         0.028169      0.088516     -0.032710
     10.54024      7.67502     13.72884         0.000982     -0.007367     -0.092474
     10.97466      2.25201     14.28344         0.024447     -0.036465      0.064053
      7.72795      2.17142     14.38088         0.049144      0.112549      0.021514
      8.92585      8.77769     14.66664        -0.011368      0.171377     -0.042269
      5.66250      8.77943     14.69169         0.092391     -0.102906     -0.030285
      0.78763      7.23859      7.61959        -0.033437      0.038261      0.065479
      1.68796      0.11261      8.02567         0.007298     -0.006366     -0.157999
      0.63366      5.34430     10.53417        -0.005698     -0.036197      0.020833
     -1.75339     11.89966     11.10621        -0.035080     -0.046277     -0.107695
      4.09240      4.70523     12.28815         0.065579      0.063041      0.077321
      4.07362      5.26750     15.96306        -0.082306      0.118913      0.012522
      0.60950     11.59376     17.55274         0.047309      0.021421      0.045510
      0.67246      4.85294     17.63457         0.081692      0.013237      0.062992
      7.26469      7.23859      7.61959        -0.035200      0.044106      0.065662
      8.16503      0.11261      8.02567         0.008375     -0.018866     -0.160307
      7.11073      5.34430     10.53417        -0.007005     -0.032476      0.015226
      4.72368     11.89966     11.10621        -0.035617     -0.056925     -0.106354
     10.56947      4.70523     12.28815         0.076984      0.058182      0.079903
     10.55069      5.26750     15.96306        -0.037243      0.091243      0.053307
      7.16392     11.59510     17.53259         0.041527      0.024113      0.035864
      7.05197      4.90070     17.61722         0.096490      0.030072      0.086962
      0.28503      3.20252      7.71198        -0.072866      0.085540      0.008409
      3.52081      3.31851      7.82726        -0.013450      0.001634     -0.036421
      3.72265     10.13114      8.13174         0.127665      0.026421     -0.076114
      0.56541     10.49527      8.27350        -0.154156     -0.017816     -0.047618
      3.76399      6.05561      9.15318         0.028139     -0.008937     -0.013609
     -0.12051      1.95289     10.65391        -0.100227     -0.034578     -0.047071
      3.12903      1.90387     10.72483         0.041048     -0.006462     -0.184896
      3.85607      8.72372     11.01567        -0.006116     -0.049575      0.058614
      0.62202      8.93705     11.00834         0.091553      0.001906     -0.055701
      1.03290      5.04784     14.01569        -0.046511     -0.246584     -0.063067
      2.67810     11.60943     14.05211        -0.081443     -0.193356     -0.004669
     -0.57407     11.56552     14.18191         0.080728     -0.019823      0.144561
      1.67867      1.50548     17.32461        -0.008270     -0.085159     -0.150962
      4.88314      1.80683     17.05454        -0.046521     -0.053622      0.080316
      2.28456      8.28088     17.41844         0.055612     -0.057399      0.053921
     -0.94634      8.30128     17.47448        -0.058317     -0.012489      0.028718
      5.25773      1.59257     20.25861         0.059890     -0.052745     -0.086903
      2.01851      1.42995     20.31943        -0.029591      0.036179      0.032121
     -1.10947     11.51429     20.58724        -0.020171     -0.024176     -0.029846
      5.31243      4.75960     20.62040        -0.055616      0.016258     -0.027499
     -1.08289      8.07879     20.56458        -0.028716     -0.005524      0.134050
      2.15599      8.17774     20.57656         0.008070     -0.078939      0.077935
      2.09758      4.84685     20.64735         0.028777      0.014994     -0.043245
      2.13852     11.37912     20.64200         0.037229      0.041565     -0.003129
      6.76209      3.20252      7.71198        -0.091177      0.053332      0.043435
      9.99788      3.31851      7.82726         0.011719     -0.024589     -0.011674
     10.19972     10.13114      8.13174         0.127859      0.018887     -0.064516
      7.04248     10.49527      8.27350        -0.158879     -0.023066     -0.050368
     10.24106      6.05561      9.15318         0.017010     -0.006160     -0.013422
      6.35656      1.95289     10.65391        -0.085379      0.028845     -0.075260
      9.60609      1.90387     10.72483         0.047539      0.056588     -0.195729
     10.33313      8.72372     11.01567        -0.007302     -0.048890      0.049301
      7.09909      8.93705     11.00834         0.095048      0.008313     -0.058646
      7.50997      5.04784     14.01569        -0.057532     -0.155436     -0.057561
      9.15517     11.60943     14.05211        -0.071012     -0.176297     -0.015389
      5.90300     11.56552     14.18191         0.096940     -0.038938      0.127351
      8.13882      1.59857     17.13704        -0.012653     -0.110086     -0.090344
     11.38804      1.80108     17.04984        -0.028758     -0.058859      0.027036
      8.76082      8.27530     17.41022         0.047954     -0.036605      0.055561
      5.52582      8.30929     17.47936        -0.047975     -0.016919      0.027285
     11.69197      1.59888     20.25227         0.047806     -0.049306     -0.040517
      8.49525      1.40890     20.24651        -0.040682      0.065118      0.112642
      5.37215     11.51663     20.52785        -0.027216     -0.061154     -0.045416
     11.77756      4.77611     20.52087        -0.036479     -0.017103      0.001480
      5.39302      8.08824     20.57120        -0.039826     -0.047116      0.136880
      8.62921      8.15886     20.57128         0.008411     -0.060227      0.059635
      8.58151      4.85874     20.54816         0.017404     -0.038487     -0.012414
      8.61707     11.35890     20.63278         0.008577      0.074851      0.006462
 -----------------------------------------------------------------------------------
    total drift:                               -0.012650     -0.024860     -0.091549
```

For NH₃ alone:

```
  FREE ENERGIE OF THE ION-ELECTRON SYSTEM (eV)
  ---------------------------------------------------
  free  energy   TOTEN  =       -20.19720939 eV

  energy  without entropy=      -20.19720939  energy(sigma->0) =      -20.19720939
```

So E = −3822.9123 − (−3802.4754) − (−20.1972) = −0.240 eV, against PET-MAD's −0.351. The largest force on the molecule's atoms is 0.11 eV/Å.

With H₂O:

```
       N       E                     dE             d eps       ncg     rms          rms(c)
DAV:   1    -0.381803529266E+04   -0.38180E+04   -0.18877E+01  9225   0.169E+01    0.364E+00
DAV:   2    -0.382171935930E+04   -0.36841E+01   -0.34382E+01 11250   0.183E+01    0.518E+00
DAV:   3    -0.381763314836E+04    0.40862E+01   -0.13220E+01 11100   0.910E+00    0.285E+00
DAV:   4    -0.381782269240E+04   -0.18954E+00   -0.17483E+00 10605   0.326E+00    0.249E+00
DAV:   5    -0.381786628528E+04   -0.43593E-01   -0.72047E-01 10815   0.216E+00    0.163E+00
DAV:   6    -0.381789842782E+04   -0.32143E-01   -0.10415E+00 10575   0.216E+00    0.879E-01
DAV:   7    -0.381784213579E+04    0.56292E-01   -0.43794E-01 10605   0.167E+00    0.314E-01
DAV:   8    -0.381784884179E+04   -0.67060E-02   -0.36156E-02  9885   0.500E-01    0.292E-01
DAV:   9    -0.381784938919E+04   -0.54740E-03   -0.55201E-03  9585   0.194E-01    0.316E-01
DAV:  10    -0.381784946385E+04   -0.74661E-04   -0.59115E-04  6840   0.555E-02
   1 F= -.38178495E+04 E0= -.38177426E+04  d E =-.213737E+00

  FREE ENERGIE OF THE ION-ELECTRON SYSTEM (eV)
  ---------------------------------------------------
  free  energy   TOTEN  =     -3817.84946385 eV

  energy  without entropy=    -3817.63572689  energy(sigma->0) =    -3817.74259537

 dipolmoment           0.000000      0.000000      0.808869 electrons x Angstroem

 POSITION                                       TOTAL-FORCE (eV/Angst)
 -----------------------------------------------------------------------------------
     -0.26479      5.84637     23.26396        -0.009827      0.007194      0.028712
      1.21855      6.03406     23.06885         0.010287     -0.008827      0.026501
      0.44118      6.48317     23.42117        -0.017838      0.015926      0.039481
      6.11195      1.10591     13.38082        -0.018507      0.201080     -0.049289
      2.87549      1.10771     13.39034        -0.040120      0.063962      0.180759
      0.81362      7.79662     13.62480         0.020007      0.147399     -0.058059
      4.06317      7.67502     13.72884        -0.006529      0.001125     -0.108280
      4.49759      2.25201     14.28344        -0.001671     -0.038524      0.034403
      1.25088      2.17142     14.38088         0.038282      0.104695      0.057058
      2.44878      8.77769     14.66664        -0.020001      0.130438      0.021566
     -0.81457      8.77943     14.69169         0.101571     -0.165562      0.036032
     12.58902      1.10591     13.38082        -0.017023      0.192102     -0.045626
      9.35256      1.10771     13.39034        -0.044114      0.042298      0.199371
      7.29069      7.79662     13.62480         0.034306      0.100436     -0.048566
     10.54024      7.67502     13.72884         0.023640      0.012854     -0.109623
     10.97466      2.25201     14.28344         0.005149     -0.018402      0.036160
      7.72795      2.17142     14.38088         0.032602      0.111788      0.050295
      8.92585      8.77769     14.66664        -0.012924      0.160548     -0.022617
      5.66250      8.77943     14.69169         0.099272     -0.111091     -0.048516
      0.78763      7.23859      7.61959        -0.036244      0.041378      0.065117
      1.68796      0.11261      8.02567         0.013251     -0.014569     -0.164330
      0.63366      5.34430     10.53417        -0.005135     -0.032657      0.008992
     -1.75339     11.89966     11.10621        -0.035294     -0.060861     -0.102083
      4.09240      4.70523     12.28815         0.070155      0.062211      0.079900
      4.07362      5.26750     15.96306        -0.077075      0.086174      0.041160
      0.64513     11.52999     17.52347         0.051734      0.033880      0.041448
      0.58068      4.85709     17.57683         0.106168      0.021212      0.099698
      7.26469      7.23859      7.61959        -0.035446      0.038193      0.062970
      8.16503      0.11261      8.02567         0.010349     -0.013186     -0.163319
      7.11073      5.34430     10.53417        -0.003105     -0.033266      0.009232
      4.72368     11.89966     11.10621        -0.037932     -0.059387     -0.098850
     10.56947      4.70523     12.28815         0.069366      0.064837      0.080907
     10.55069      5.26750     15.96306        -0.090241      0.098721      0.029416
      7.15784     11.55153     17.55775         0.031211      0.010129      0.033923
      7.06321      4.84963     17.58918         0.108903      0.023720      0.089991
      0.28503      3.20252      7.71198        -0.079385      0.053755      0.048381
      3.52081      3.31851      7.82726        -0.002277     -0.032338     -0.007217
      3.72265     10.13114      8.13174         0.124039      0.035485     -0.089136
      0.56541     10.49527      8.27350        -0.157104     -0.002473     -0.067191
      3.76399      6.05561      9.15318         0.020554     -0.018566     -0.012318
     -0.12051      1.95289     10.65391        -0.063622      0.026476     -0.094712
      3.12903      1.90387     10.72483         0.021854      0.050978     -0.193328
      3.85607      8.72372     11.01567        -0.006893     -0.050930      0.065295
      0.62202      8.93705     11.00834         0.100272     -0.012261     -0.044923
      1.03290      5.04784     14.01569        -0.062877     -0.150817     -0.073893
      2.67810     11.60943     14.05211        -0.083275     -0.205395     -0.002010
     -0.57407     11.56552     14.18191         0.093811     -0.066968      0.149904
      1.60650      1.53849     17.13931        -0.016598     -0.117086     -0.103536
      4.83873      1.76744     17.04458        -0.033610     -0.046603      0.044531
      2.25827      8.23958     17.43471         0.052448     -0.000343      0.049170
     -0.97307      8.25415     17.52673        -0.059589      0.034406      0.019852
      5.16123      1.49855     20.22287         0.039190     -0.049461     -0.014852
      1.93168      1.30756     20.24732        -0.019429      0.108298      0.092969
     -1.21711     11.45652     20.46221         0.040084     -0.151091     -0.036630
      5.26403      4.68862     20.51140        -0.036534     -0.012695     -0.003919
     -1.12598      7.95176     20.58172        -0.031474     -0.008750      0.091727
      2.09973      8.10675     20.57715         0.023428     -0.079623      0.013362
      2.08039      4.74692     20.51140         0.009399     -0.029792     -0.051766
      2.05596     11.26660     20.63929         0.004480      0.073957     -0.019458
      6.76209      3.20252      7.71198        -0.076606      0.053694      0.044957
      9.99788      3.31851      7.82726        -0.005868     -0.034338     -0.006658
     10.19972     10.13114      8.13174         0.131386      0.038312     -0.093645
      7.04248     10.49527      8.27350        -0.154411     -0.011840     -0.054345
     10.24106      6.05561      9.15318         0.019290     -0.015685     -0.015240
      6.35656      1.95289     10.65391        -0.063997      0.023743     -0.089928
      9.60609      1.90387     10.72483         0.023731      0.052664     -0.195014
     10.33313      8.72372     11.01567        -0.006418     -0.053525      0.071087
      7.09909      8.93705     11.00834         0.095519      0.012257     -0.060783
      7.50997      5.04784     14.01569        -0.057733     -0.147818     -0.074896
      9.15517     11.60943     14.05211        -0.082048     -0.187164      0.005123
      5.90300     11.56552     14.18191         0.104027     -0.046087      0.169569
      8.08090      1.54448     17.13817        -0.007424     -0.139200     -0.096617
     11.31908      1.78772     17.04569        -0.051465     -0.078180      0.060547
      8.74634      8.22887     17.40797         0.031323     -0.014183      0.069729
      5.50688      8.25563     17.46426        -0.056403      0.048464      0.050062
     11.63338      1.50346     20.23712         0.032279     -0.095587     -0.032072
      8.40242      1.29841     20.24439         0.010575      0.075489      0.103241
      5.28434     11.43165     20.51051         0.001042     -0.086601     -0.061437
     11.73149      4.65954     20.52756        -0.020449      0.023914     -0.049491
      5.34101      7.95475     20.54213        -0.024660      0.001073      0.152037
      8.58778      8.04708     20.56257         0.001619     -0.043824      0.055519
      8.54681      4.74870     20.53457        -0.023278     -0.036717     -0.010149
      8.53811     11.23020     20.68994        -0.014151      0.097012     -0.035834
 -----------------------------------------------------------------------------------
    total drift:                                0.001938     -0.003384     -0.227750
```

For H₂O alone:

```
  FREE ENERGIE OF THE ION-ELECTRON SYSTEM (eV)
  ---------------------------------------------------
  free  energy   TOTEN  =       -15.06444121 eV

  energy  without entropy=      -15.06444121  energy(sigma->0) =      -15.06444121
```

So E = −3817.7426 − (−3802.4754) − (−15.0644) = −0.203 eV, against PET-MAD's −0.311. The largest force on the molecule's atoms is 0.05 eV/Å.

With CO₂:

```
       N       E                     dE             d eps       ncg     rms          rms(c)
DAV:   1    -0.382948976078E+04   -0.38295E+04   -0.25033E+01  9615   0.184E+01    0.421E+00
DAV:   2    -0.385769819648E+04   -0.28208E+02   -0.69557E+01 11565   0.340E+01    0.150E+01
DAV:   3    -0.382616541247E+04    0.31533E+02   -0.42408E+01 11310   0.178E+01    0.277E+00
DAV:   4    -0.382790396641E+04   -0.17386E+01   -0.61483E+00 10800   0.552E+00    0.246E+00
DAV:   5    -0.382795765920E+04   -0.53693E-01   -0.74662E-01 10875   0.223E+00    0.226E+00
DAV:   6    -0.382796304368E+04   -0.53845E-02   -0.24082E-01 10740   0.116E+00    0.125E+00
DAV:   7    -0.382796110361E+04    0.19401E-02   -0.13425E-01 10515   0.149E+00    0.242E-01
DAV:   8    -0.382796169353E+04   -0.58992E-03   -0.28436E-02 10230   0.782E-01    0.188E-01
DAV:   9    -0.382796205775E+04   -0.36422E-03   -0.56819E-03  9645   0.260E-01    0.143E-01
DAV:  10    -0.382796224301E+04   -0.18525E-03   -0.15997E-03  8535   0.123E-01    0.699E-02
DAV:  11    -0.382796233301E+04   -0.90007E-04   -0.70823E-04  6375   0.960E-02    0.497E-02
DAV:  12    -0.382796236435E+04   -0.31335E-04   -0.18075E-04  4590   0.629E-02
   1 F= -.38279624E+04 E0= -.38278550E+04  d E =-.214691E+00

  FREE ENERGIE OF THE ION-ELECTRON SYSTEM (eV)
  ---------------------------------------------------
  free  energy   TOTEN  =     -3827.96236435 eV

  energy  without entropy=    -3827.74767360  energy(sigma->0) =    -3827.85501898

 dipolmoment           0.000000      0.000000      0.657703 electrons x Angstroem

 POSITION                                       TOTAL-FORCE (eV/Angst)
 -----------------------------------------------------------------------------------
      7.04779     10.75870     23.99056        -0.000944     -0.035916     -0.119447
      7.03541     11.88426     24.26884        -0.000017      0.099713      0.061843
      7.05929      9.63003     23.71309        -0.013441     -0.068581      0.048198
      6.11195      1.10591     13.38082        -0.009728      0.209023     -0.068934
      2.87549      1.10771     13.39034        -0.040007      0.047558      0.171040
      0.81362      7.79662     13.62480         0.029499      0.093411     -0.066023
      4.06317      7.67502     13.72884         0.009059     -0.010277     -0.114799
      4.49759      2.25201     14.28344         0.010530     -0.040237      0.051059
      1.25088      2.17142     14.38088         0.036798      0.103484      0.045820
      2.44878      8.77769     14.66664        -0.013702      0.169215     -0.059784
     -0.81457      8.77943     14.69169         0.100609     -0.109891     -0.049707
     12.58902      1.10591     13.38082        -0.018267      0.205666     -0.068321
      9.35256      1.10771     13.39034        -0.037190      0.058083      0.165230
      7.29069      7.79662     13.62480         0.026792      0.112112     -0.073273
     10.54024      7.67502     13.72884        -0.002033     -0.014524     -0.115407
     10.97466      2.25201     14.28344         0.008873     -0.052081      0.076218
      7.72795      2.17142     14.38088         0.038869      0.080892      0.079858
      8.92585      8.77769     14.66664        -0.018988      0.159041     -0.023264
      5.66250      8.77943     14.69169         0.102751     -0.129853     -0.006654
      0.78763      7.23859      7.61959        -0.034995      0.042217      0.062701
      1.68796      0.11261      8.02567         0.010530     -0.016414     -0.159919
      0.63366      5.34430     10.53417        -0.003870     -0.038513      0.018377
     -1.75339     11.89966     11.10621        -0.035062     -0.055724     -0.104267
      4.09240      4.70523     12.28815         0.069278      0.057987      0.078451
      4.07362      5.26750     15.96306        -0.078449      0.079670      0.029947
      0.76939     11.52052     17.50772         0.039145      0.022409      0.027058
      0.59578      4.81761     17.56581         0.111055      0.024203      0.077699
      7.26469      7.23859      7.61959        -0.035275      0.042873      0.064033
      8.16503      0.11261      8.02567         0.011850     -0.016560     -0.160476
      7.11073      5.34430     10.53417        -0.003436     -0.037098      0.018990
      4.72368     11.89966     11.10621        -0.033107     -0.055416     -0.104524
     10.56947      4.70523     12.28815         0.067654      0.055920      0.077382
     10.55069      5.26750     15.96306        -0.075950      0.076002      0.030000
      7.18256     11.49481     17.52736         0.041399      0.036058      0.033503
      7.08211      4.80812     17.55522         0.111534      0.028263      0.083568
      0.28503      3.20252      7.71198        -0.079731      0.054411      0.051610
      3.52081      3.31851      7.82726        -0.001560     -0.022724     -0.006996
      3.72265     10.13114      8.13174         0.130608      0.031695     -0.083130
      0.56541     10.49527      8.27350        -0.158381     -0.017177     -0.054491
      3.76399      6.05561      9.15318         0.020429     -0.013084     -0.009986
     -0.12051      1.95289     10.65391        -0.067496      0.026266     -0.072509
      3.12903      1.90387     10.72483         0.023644      0.052031     -0.174117
      3.85607      8.72372     11.01567        -0.006350     -0.053885      0.065876
      0.62202      8.93705     11.00834         0.096621      0.009525     -0.048788
      1.03290      5.04784     14.01569        -0.051608     -0.140957     -0.091005
      2.67810     11.60943     14.05211        -0.075240     -0.189668     -0.014769
     -0.57407     11.56552     14.18191         0.095505     -0.043894      0.151387
      1.64398      1.52191     17.12674        -0.018730     -0.104552     -0.097309
      4.87859      1.75742     17.04022        -0.037649     -0.046945      0.017057
      2.31824      8.21816     17.39739         0.046294     -0.048810      0.068413
     -0.91476      8.23891     17.46188        -0.059168      0.011979      0.048898
      5.25243      1.47131     20.21528         0.036849     -0.089156     -0.003781
      2.02472      1.26064     20.22208        -0.007406      0.074587      0.112990
     -1.07381     11.39019     20.44696        -0.036791     -0.107064     -0.025813
      5.37918      4.61807     20.51824        -0.052735      0.041566      0.020248
     -1.02017      7.91842     20.54487        -0.051129     -0.015219      0.152139
      2.20921      8.01052     20.54757         0.023602     -0.062189      0.086797
      2.18398      4.72057     20.45883         0.018295     -0.022744     -0.005403
      2.16468     11.20456     20.62257         0.033240      0.093545     -0.005929
      6.76209      3.20252      7.71198        -0.079399      0.055935      0.052464
      9.99788      3.31851      7.82726        -0.004698     -0.021036     -0.010419
     10.19972     10.13114      8.13174         0.126311      0.031763     -0.080375
      7.04248     10.49527      8.27350        -0.159709     -0.013660     -0.059880
     10.24106      6.05561      9.15318         0.020329     -0.014384     -0.009835
      6.35656      1.95289     10.65391        -0.066610      0.024343     -0.073359
      9.60609      1.90387     10.72483         0.023366      0.049137     -0.170865
     10.33313      8.72372     11.01567        -0.006158     -0.051825      0.065408
      7.09909      8.93705     11.00834         0.097543     -0.000768     -0.043865
      7.50997      5.04784     14.01569        -0.052327     -0.145073     -0.098076
      9.15517     11.60943     14.05211        -0.081680     -0.200539     -0.007126
      5.90300     11.56552     14.18191         0.100479     -0.049265      0.143443
      8.12504      1.50479     17.13979        -0.034832     -0.095929     -0.109002
     11.35155      1.74081     17.04814        -0.030120     -0.034031      0.000634
      8.79436      8.21058     17.41021         0.045579     -0.045077      0.062107
      5.56507      8.22709     17.48269        -0.068084      0.018312      0.017864
     11.72709      1.44765     20.21991         0.040699     -0.068134     -0.010012
      8.49827      1.24094     20.23241        -0.003903      0.099483      0.114616
      5.39786     11.37659     20.52177        -0.028993     -0.089150     -0.056925
     -1.09609      4.59761     20.52800        -0.061515      0.057519      0.016635
      5.45506      7.93350     20.55839        -0.031527     -0.027560      0.144298
      8.69326      8.00268     20.56010         0.012379     -0.041310      0.045411
      8.66631      4.72546     20.44983         0.004943     -0.036695      0.004793
      8.65479     11.21804     20.60294         0.045049      0.057690     -0.025502
 -----------------------------------------------------------------------------------
    total drift:                                0.001031     -0.024836      0.050965
```

For CO₂ alone:

```
  FREE ENERGIE OF THE ION-ELECTRON SYSTEM (eV)
  ---------------------------------------------------
  free  energy   TOTEN  =       -25.19075556 eV

  energy  without entropy=      -25.19075556  energy(sigma->0) =      -25.19075556
```

So E = −3827.8550 − (−3802.4754) − (−25.1908) = −0.189 eV, against PET-MAD's −0.301. The largest force on the molecule's atoms is 0.12 eV/Å.

## Result

| Molecule | PET-MAD (eV) | DFT at that geometry, where checked (eV) | Closest contacts (Å) |
| --- | --- | --- | --- |
| NH₃ | −0.35 | −0.24 | N–Po 2.90, H–Po 3.30 |
| H₂O | −0.31 | −0.20 | H–Po 2.99, O–Po 3.56 |
| CO₂ | −0.30 | −0.19 | C–Po 3.78, O–Po 3.84 |
| CO | −0.10 |  | C–Po 4.05, O–Po 4.11 |
| H₂O, split | 1.48 |  | H–Po 1.75, O–Po 2.11 |

DFT differs from PET-MAD by +0.11, +0.11 and +0.11 eV. The largest in size, 0.11 eV, is taken as PET-MAD's error bar for the molecules that were checked.

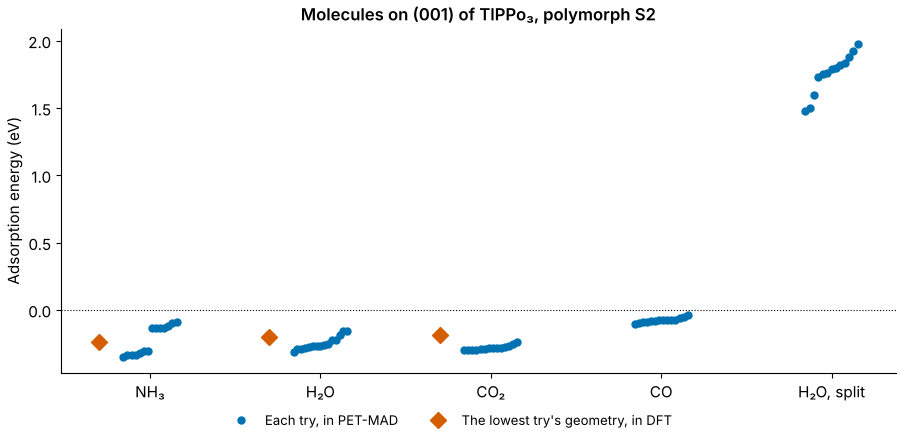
The adsorption energy at the end of each try that counts. Below zero the molecule is bound.

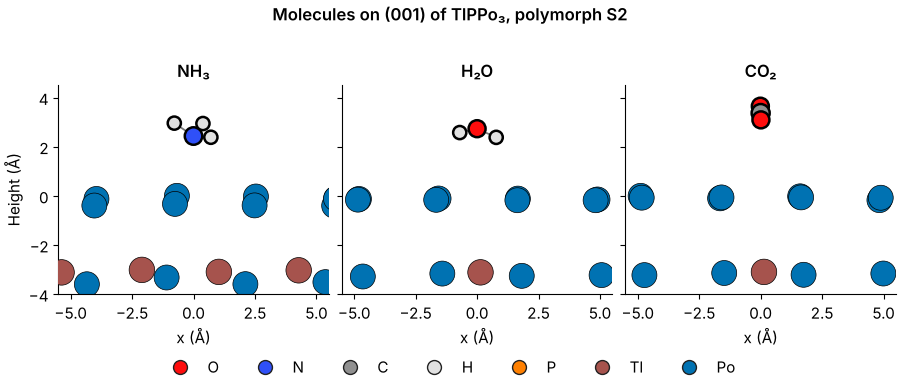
The geometries of the most strongly bound molecules in PET-MAD, seen along y, with a slice of the slab 7.2 Å deep. The molecule's atoms have heavy outlines and are drawn in front, and heights are from the face's outermost atom, which can lie outside the slice.

## Limits

These are static energies at 0 K for one molecule in each cell, with no zero-point energy or entropy. No barrier to splitting was calculated, and a search from random starts can miss the lowest site. Molecules with a spin, such as O₂, were left out, as PET-MAD has none. CO₂ was only started straight, and its lowest try stayed nearly so. Bent and bonded to the face, it might bind far more strongly. Spin–orbit coupling is left out, though it is strong in Tl and Po.
